# The melt: density, structure, diffusion, conductivity and viscosity: Ga2Ir3Pb3O12, polymorph F1

The nominal charges in Ga2Ir3Pb3O12 are Ga +3, Ir +4, Pb +2 and O -2.

Classical molecular dynamics of the melt in a learned interatomic potential, with diffusion from mean squared displacements and viscosity from the Green–Kubo relation. A melt has no memory of a polymorph, so this holds for the composition. The box holds 360 atoms for 82 ps, so the melt cannot part into two liquids or lose a gas as a real one might, and diffusion in so small a box is somewhat too slow. The nuclei are classical, and the potential has no explicit electrons.

A box of 360 atoms was melted at 2560 K and drawn out into a cube. Copies were run at 1.05, 1.2 and 1.35 times 1880 K, a working value that was set from the runs on polymorph F1 and is not a melting point. Each settled for 12 ps and was measured for 20 ps at zero pressure, and then ran for 50 ps at its mean volume with a weak thermostat. The time step was 2 fs.

A run is left out if it swelled to over 2.5 times the volume of the crystal at rest, as when something boils off, or if its volume drifted steadily by over 6% from the first three tenths of the measured stretch to the last three. So is any run hotter than one that swelled.

| T (K) | Volume over the crystal's | Drift (%) | Kept |
| --- | --- | --- | --- |
| 1970 | 1.42 ± 0.02 | -3.4 | yes |
| 2260 | 1.62 ± 0.03 | 5.8 | yes |
| 2540 | 1.86 ± 0.04 | -5.4 | yes |

At 1970, 2260 and 2540 K the volume still changed by over 3%, so the values there are rough.

## Density and heat capacity

The enthalpy is measured from the crystal at rest, whose volume is 12.04 Å³ per atom. Errors are from five blocks, and are doubled, since a melt's blocks are correlated. The density is 1.66054 × 76.484/V, where 76.484 is the mean atomic mass.

| T set (K) | T found (K) | Enthalpy (meV/atom) | V (Å³/atom) | Density (g/cm³) |
| --- | --- | --- | --- | --- |
| 1970 | 1964 | 840.5 ± 15.6 | 17.08 ± 0.21 | 7.435 ± 0.093 |
| 2260 | 2257 | 991.4 ± 18.5 | 19.46 ± 0.41 | 6.527 ± 0.136 |
| 2540 | 2533 | 1114.2 ± 24.0 | 22.39 ± 0.52 | 5.672 ± 0.132 |

A melt that is still settling, or boiling, shows a drift. These are successive tenths of each measured stretch, as the enthalpy and V.

| Tenth | 1970 K | 2260 K | 2540 K |
| --- | --- | --- | --- |
| 1 | 846.0, 17.32 | 985.3, 18.97 | 1107.2, 22.96 |
| 2 | 860.0, 17.68 | 968.4, 19.01 | 1138.9, 22.86 |
| 3 | 874.3, 17.26 | 994.7, 18.91 | 1138.3, 23.43 |
| 4 | 851.6, 16.65 | 978.2, 19.15 | 1143.8, 22.71 |
| 5 | 845.7, 17.00 | 964.6, 19.60 | 1144.2, 22.62 |
| 6 | 832.2, 17.10 | 977.7, 19.62 | 1111.8, 21.96 |
| 7 | 823.9, 17.32 | 989.5, 19.16 | 1118.6, 21.87 |
| 8 | 824.8, 16.56 | 1009.4, 20.02 | 1096.3, 21.94 |
| 9 | 829.2, 16.80 | 1023.4, 20.23 | 1064.1, 21.81 |
| 10 | 817.3, 17.12 | 1022.6, 19.92 | 1078.4, 21.75 |

A straight line's slope is Σ (T − T̄) y / Σ (T − T̄)², with the temperatures found, and its error is from the points' errors or their scatter, whichever is larger. With y = ln V the expansion is 76.99/161929 = 475 ± 46 × 10⁻⁶/K, and with y the enthalpy the heat capacity is 77932/161929 = 0.4813 meV/K per atom, or 5.58 ± 0.58 k.

## Structure

g(r) is the density of one element's atoms at a distance r from another's, over their mean density. It was gathered in steps of 0.05 Å, and is printed in steps of 0.1 Å from the first that isn't empty.

At 1970 K:

| r (Å) | O–O | O–Ga | O–Ir | O–Pb | Ga–Ga | Ga–Ir | Ga–Pb | Ir–Ir | Ir–Pb | Pb–Pb |
| --- | --- | --- | --- | --- | --- | --- | --- | --- | --- | --- |
| 1.15 | 0.01 | 0 | 0 | 0 | 0 | 0 | 0 | 0 | 0 | 0 |
| 1.25 | 0.02 | 0 | 0 | 0 | 0 | 0 | 0 | 0 | 0 | 0 |
| 1.35 | 0 | 0 | 0 | 0 | 0 | 0 | 0 | 0 | 0 | 0 |
| 1.45 | 0 | 0 | 0 | 0 | 0 | 0 | 0 | 0 | 0 | 0 |
| 1.55 | 0 | 0.04 | 0.02 | 0 | 0 | 0 | 0 | 0 | 0 | 0 |
| 1.65 | 0 | 1.13 | 0.71 | 0 | 0 | 0 | 0 | 0 | 0 | 0 |
| 1.75 | 0 | 5.30 | 3.43 | 0 | 0 | 0 | 0 | 0 | 0 | 0 |
| 1.85 | 0 | 7.68 | 5.93 | 0.02 | 0 | 0 | 0 | 0 | 0 | 0 |
| 1.95 | 0 | 5.54 | 6.28 | 0.24 | 0 | 0 | 0 | 0 | 0 | 0 |
| 2.05 | 0.01 | 3.03 | 4.60 | 0.95 | 0 | 0 | 0 | 0 | 0 | 0 |
| 2.15 | 0.06 | 1.55 | 2.42 | 1.77 | 0 | 0 | 0 | 0 | 0 | 0 |
| 2.25 | 0.20 | 0.76 | 1.22 | 2.25 | 0 | 0.01 | 0 | 0.06 | 0 | 0 |
| 2.35 | 0.47 | 0.50 | 0.56 | 2.22 | 0.03 | 0.03 | 0 | 0.33 | 0 | 0 |
| 2.45 | 0.93 | 0.37 | 0.33 | 2.00 | 0.12 | 0.06 | 0 | 0.85 | 0.01 | 0 |
| 2.55 | 1.33 | 0.32 | 0.21 | 1.72 | 0.44 | 0.15 | 0.01 | 1.15 | 0.03 | 0 |
| 2.65 | 1.70 | 0.31 | 0.20 | 1.49 | 0.86 | 0.33 | 0.02 | 1.35 | 0.11 | 0 |
| 2.75 | 1.90 | 0.32 | 0.20 | 1.27 | 1.54 | 0.66 | 0.10 | 1.22 | 0.22 | 0.01 |
| 2.85 | 1.93 | 0.38 | 0.23 | 1.11 | 2.01 | 0.99 | 0.34 | 1.18 | 0.32 | 0.02 |
| 2.95 | 1.90 | 0.39 | 0.30 | 0.98 | 2.87 | 1.40 | 0.57 | 1.23 | 0.59 | 0.10 |
| 3.05 | 1.76 | 0.45 | 0.36 | 0.95 | 3.43 | 1.68 | 0.99 | 1.39 | 0.85 | 0.17 |
| 3.15 | 1.55 | 0.49 | 0.44 | 0.87 | 3.74 | 1.78 | 1.41 | 1.44 | 1.18 | 0.33 |
| 3.25 | 1.34 | 0.56 | 0.55 | 0.82 | 3.58 | 1.88 | 1.77 | 1.39 | 1.57 | 0.52 |
| 3.35 | 1.18 | 0.68 | 0.61 | 0.82 | 3.12 | 1.88 | 2.06 | 1.32 | 1.88 | 0.69 |
| 3.45 | 1.02 | 0.75 | 0.71 | 0.79 | 2.67 | 1.81 | 2.18 | 1.48 | 2.00 | 0.89 |
| 3.55 | 0.94 | 0.81 | 0.76 | 0.76 | 2.19 | 1.61 | 2.23 | 1.53 | 2.15 | 1.25 |
| 3.65 | 0.86 | 0.91 | 0.86 | 0.80 | 1.48 | 1.33 | 2.16 | 1.46 | 2.08 | 1.28 |
| 3.75 | 0.86 | 0.97 | 0.89 | 0.82 | 1.14 | 1.03 | 2.01 | 1.08 | 2.01 | 1.38 |
| 3.85 | 0.82 | 1.02 | 0.99 | 0.83 | 0.77 | 0.78 | 1.83 | 0.87 | 1.87 | 1.50 |
| 3.95 | 0.84 | 1.07 | 1.02 | 0.85 | 0.64 | 0.69 | 1.60 | 0.72 | 1.79 | 1.49 |
| 4.05 | 0.82 | 1.17 | 1.09 | 0.87 | 0.58 | 0.56 | 1.48 | 0.66 | 1.69 | 1.53 |
| 4.15 | 0.76 | 1.25 | 1.11 | 0.89 | 0.57 | 0.47 | 1.28 | 0.49 | 1.44 | 1.42 |
| 4.25 | 0.76 | 1.30 | 1.18 | 0.96 | 0.49 | 0.54 | 1.11 | 0.58 | 1.38 | 1.43 |
| 4.35 | 0.75 | 1.36 | 1.22 | 0.97 | 0.57 | 0.50 | 0.94 | 0.56 | 1.18 | 1.35 |
| 4.45 | 0.75 | 1.31 | 1.23 | 1.05 | 0.65 | 0.54 | 0.88 | 0.54 | 1.06 | 1.16 |
| 4.55 | 0.81 | 1.31 | 1.24 | 1.10 | 0.58 | 0.57 | 0.84 | 0.60 | 0.95 | 1.11 |
| 4.65 | 0.88 | 1.28 | 1.24 | 1.15 | 0.69 | 0.62 | 0.77 | 0.68 | 0.88 | 1.02 |
| 4.75 | 0.91 | 1.19 | 1.13 | 1.20 | 0.60 | 0.65 | 0.77 | 0.70 | 0.87 | 1.01 |
| 4.85 | 0.95 | 1.08 | 1.07 | 1.22 | 0.72 | 0.76 | 0.73 | 0.71 | 0.85 | 0.91 |
| 4.95 | 1.02 | 1.01 | 1.03 | 1.19 | 0.78 | 0.78 | 0.70 | 0.78 | 0.80 | 0.89 |
| 5.05 | 1.07 | 0.95 | 0.96 | 1.20 | 0.82 | 0.87 | 0.74 | 0.83 | 0.78 | 0.81 |
| 5.15 | 1.09 | 0.92 | 0.95 | 1.16 | 0.84 | 0.90 | 0.75 | 0.91 | 0.76 | 0.83 |
| 5.25 | 1.11 | 0.88 | 0.92 | 1.13 | 1.01 | 0.99 | 0.76 | 0.93 | 0.78 | 0.81 |
| 5.35 | 1.12 | 0.87 | 0.88 | 1.09 | 1.02 | 1.03 | 0.78 | 1.05 | 0.78 | 0.76 |
| 5.45 | 1.13 | 0.85 | 0.90 | 1.06 | 1.11 | 1.09 | 0.83 | 1.06 | 0.82 | 0.76 |
| 5.55 | 1.12 | 0.83 | 0.90 | 1.03 | 1.16 | 1.10 | 0.89 | 1.06 | 0.84 | 0.77 |
| 5.65 | 1.11 | 0.86 | 0.90 | 0.99 | 1.13 | 1.15 | 0.89 | 1.07 | 0.87 | 0.78 |
| 5.75 | 1.09 | 0.87 | 0.91 | 0.97 | 1.14 | 1.16 | 0.97 | 1.13 | 0.94 | 0.84 |
| 5.85 | 1.05 | 0.89 | 0.93 | 0.93 | 1.09 | 1.15 | 1.00 | 1.10 | 0.93 | 0.86 |
| 5.95 | 1.03 | 0.91 | 0.93 | 0.93 | 1.13 | 1.18 | 1.03 | 1.12 | 1.00 | 0.86 |

At 2260 K:

| r (Å) | O–O | O–Ga | O–Ir | O–Pb | Ga–Ga | Ga–Ir | Ga–Pb | Ir–Ir | Ir–Pb | Pb–Pb |
| --- | --- | --- | --- | --- | --- | --- | --- | --- | --- | --- |
| 1.35 | 0.01 | 0 | 0 | 0 | 0 | 0 | 0 | 0 | 0 | 0 |
| 1.45 | 0 | 0 | 0 | 0 | 0 | 0 | 0 | 0 | 0 | 0 |
| 1.55 | 0 | 0.09 | 0.14 | 0 | 0 | 0 | 0 | 0 | 0 | 0 |
| 1.65 | 0 | 1.70 | 2.06 | 0 | 0 | 0 | 0 | 0 | 0 | 0 |
| 1.75 | 0 | 6.19 | 5.60 | 0 | 0 | 0 | 0 | 0 | 0 | 0 |
| 1.85 | 0 | 7.99 | 6.36 | 0.05 | 0 | 0 | 0 | 0 | 0 | 0 |
| 1.95 | 0.01 | 6.08 | 5.11 | 0.39 | 0 | 0 | 0 | 0 | 0 | 0 |
| 2.05 | 0.02 | 3.32 | 3.22 | 1.25 | 0 | 0 | 0 | 0 | 0 | 0 |
| 2.15 | 0.09 | 1.73 | 1.77 | 2.05 | 0 | 0 | 0 | 0.02 | 0 | 0 |
| 2.25 | 0.23 | 0.92 | 0.92 | 2.33 | 0 | 0.01 | 0 | 0.12 | 0 | 0 |
| 2.35 | 0.49 | 0.63 | 0.49 | 2.26 | 0.05 | 0.05 | 0 | 0.54 | 0.01 | 0 |
| 2.45 | 0.82 | 0.43 | 0.29 | 1.97 | 0.18 | 0.05 | 0 | 0.98 | 0 | 0 |
| 2.55 | 1.22 | 0.34 | 0.22 | 1.62 | 0.76 | 0.16 | 0.01 | 1.32 | 0.06 | 0 |
| 2.65 | 1.50 | 0.34 | 0.21 | 1.41 | 1.69 | 0.31 | 0.04 | 1.22 | 0.18 | 0 |
| 2.75 | 1.72 | 0.38 | 0.24 | 1.22 | 2.42 | 0.49 | 0.12 | 1.09 | 0.29 | 0.02 |
| 2.85 | 1.83 | 0.37 | 0.27 | 1.13 | 3.28 | 0.78 | 0.30 | 1.09 | 0.50 | 0.06 |
| 2.95 | 1.83 | 0.40 | 0.35 | 0.97 | 4.32 | 1.11 | 0.72 | 1.17 | 0.70 | 0.10 |
| 3.05 | 1.75 | 0.49 | 0.42 | 0.92 | 5.12 | 1.27 | 1.08 | 0.98 | 1.02 | 0.17 |
| 3.15 | 1.60 | 0.56 | 0.51 | 0.89 | 5.19 | 1.48 | 1.31 | 1.13 | 1.26 | 0.32 |
| 3.25 | 1.50 | 0.63 | 0.59 | 0.80 | 5.50 | 1.38 | 1.77 | 1.11 | 1.49 | 0.45 |
| 3.35 | 1.31 | 0.76 | 0.65 | 0.82 | 4.79 | 1.33 | 1.90 | 1.09 | 1.74 | 0.74 |
| 3.45 | 1.15 | 0.81 | 0.71 | 0.79 | 3.99 | 1.30 | 2.10 | 1.17 | 1.83 | 0.89 |
| 3.55 | 1.02 | 0.94 | 0.79 | 0.80 | 3.22 | 1.27 | 1.98 | 1.15 | 1.94 | 1.14 |
| 3.65 | 0.95 | 0.98 | 0.84 | 0.81 | 2.36 | 1.06 | 1.99 | 1.04 | 2.03 | 1.35 |
| 3.75 | 0.90 | 1.04 | 0.87 | 0.82 | 1.93 | 0.82 | 1.90 | 0.99 | 1.89 | 1.43 |
| 3.85 | 0.85 | 1.13 | 0.95 | 0.81 | 1.43 | 0.72 | 1.70 | 0.80 | 1.84 | 1.47 |
| 3.95 | 0.84 | 1.21 | 0.96 | 0.82 | 1.14 | 0.61 | 1.47 | 0.74 | 1.65 | 1.55 |
| 4.05 | 0.81 | 1.30 | 1.02 | 0.89 | 0.98 | 0.55 | 1.29 | 0.67 | 1.66 | 1.44 |
| 4.15 | 0.80 | 1.40 | 1.09 | 0.93 | 0.94 | 0.50 | 1.09 | 0.74 | 1.57 | 1.43 |
| 4.25 | 0.79 | 1.47 | 1.12 | 0.95 | 0.93 | 0.51 | 0.99 | 0.73 | 1.35 | 1.33 |
| 4.35 | 0.79 | 1.46 | 1.15 | 1.01 | 0.85 | 0.56 | 0.93 | 0.73 | 1.27 | 1.25 |
| 4.45 | 0.79 | 1.47 | 1.16 | 1.06 | 0.97 | 0.57 | 0.83 | 0.75 | 1.06 | 1.21 |
| 4.55 | 0.83 | 1.43 | 1.13 | 1.08 | 0.98 | 0.59 | 0.78 | 0.83 | 1.03 | 1.18 |
| 4.65 | 0.89 | 1.36 | 1.14 | 1.13 | 1.10 | 0.63 | 0.73 | 0.85 | 0.96 | 1.06 |
| 4.75 | 0.91 | 1.29 | 1.12 | 1.16 | 1.20 | 0.68 | 0.77 | 0.86 | 0.93 | 0.93 |
| 4.85 | 0.97 | 1.21 | 1.04 | 1.17 | 1.07 | 0.72 | 0.74 | 0.85 | 0.89 | 0.88 |
| 4.95 | 1.00 | 1.10 | 0.99 | 1.15 | 1.29 | 0.73 | 0.73 | 0.92 | 0.88 | 0.85 |
| 5.05 | 1.04 | 1.03 | 0.97 | 1.14 | 1.21 | 0.80 | 0.72 | 0.98 | 0.85 | 0.77 |
| 5.15 | 1.07 | 0.98 | 0.96 | 1.15 | 1.39 | 0.83 | 0.72 | 0.97 | 0.85 | 0.86 |
| 5.25 | 1.11 | 0.90 | 0.93 | 1.12 | 1.49 | 0.89 | 0.83 | 1.01 | 0.86 | 0.84 |
| 5.35 | 1.12 | 0.90 | 0.93 | 1.05 | 1.53 | 0.91 | 0.81 | 1.06 | 0.87 | 0.87 |
| 5.45 | 1.11 | 0.86 | 0.92 | 1.05 | 1.51 | 0.96 | 0.86 | 1.00 | 0.88 | 0.79 |
| 5.55 | 1.10 | 0.87 | 0.92 | 1.02 | 1.55 | 1.00 | 0.84 | 1.08 | 0.85 | 0.85 |
| 5.65 | 1.10 | 0.88 | 0.92 | 0.99 | 1.73 | 1.00 | 0.94 | 1.07 | 0.89 | 0.81 |
| 5.75 | 1.08 | 0.86 | 0.94 | 0.96 | 1.57 | 1.02 | 0.96 | 1.14 | 0.92 | 0.86 |
| 5.85 | 1.08 | 0.90 | 0.96 | 0.94 | 1.58 | 1.03 | 0.99 | 1.12 | 0.94 | 0.92 |
| 5.95 | 1.06 | 0.93 | 0.95 | 0.94 | 1.54 | 1.08 | 1.08 | 1.13 | 0.97 | 0.91 |

At 2540 K:

| r (Å) | O–O | O–Ga | O–Ir | O–Pb | Ga–Ga | Ga–Ir | Ga–Pb | Ir–Ir | Ir–Pb | Pb–Pb |
| --- | --- | --- | --- | --- | --- | --- | --- | --- | --- | --- |
| 1.05 | 0.01 | 0 | 0 | 0 | 0 | 0 | 0 | 0 | 0 | 0 |
| 1.15 | 0.04 | 0 | 0 | 0 | 0 | 0 | 0 | 0 | 0 | 0 |
| 1.25 | 0.06 | 0 | 0 | 0 | 0 | 0 | 0 | 0 | 0 | 0 |
| 1.35 | 0.03 | 0 | 0 | 0 | 0 | 0 | 0 | 0 | 0 | 0 |
| 1.45 | 0.01 | 0.01 | 0 | 0 | 0 | 0 | 0 | 0 | 0 | 0 |
| 1.55 | 0.01 | 0.21 | 0.22 | 0 | 0 | 0 | 0 | 0 | 0 | 0 |
| 1.65 | 0 | 2.25 | 3.16 | 0 | 0 | 0 | 0 | 0 | 0 | 0 |
| 1.75 | 0 | 7.00 | 7.05 | 0 | 0 | 0 | 0 | 0 | 0 | 0 |
| 1.85 | 0 | 8.67 | 6.66 | 0.11 | 0 | 0 | 0 | 0 | 0 | 0 |
| 1.95 | 0.01 | 6.14 | 4.57 | 0.67 | 0 | 0 | 0 | 0 | 0 | 0 |
| 2.05 | 0.03 | 3.62 | 2.86 | 1.63 | 0 | 0 | 0 | 0 | 0 | 0 |
| 2.15 | 0.09 | 1.99 | 1.61 | 2.37 | 0.02 | 0.01 | 0 | 0.02 | 0 | 0 |
| 2.25 | 0.24 | 1.06 | 0.89 | 2.46 | 0.02 | 0.03 | 0 | 0.18 | 0 | 0 |
| 2.35 | 0.45 | 0.69 | 0.50 | 2.22 | 0.10 | 0.07 | 0 | 0.66 | 0.01 | 0 |
| 2.45 | 0.80 | 0.48 | 0.33 | 1.95 | 0.37 | 0.22 | 0.01 | 1.21 | 0.03 | 0 |
| 2.55 | 1.14 | 0.45 | 0.27 | 1.62 | 0.79 | 0.28 | 0.02 | 1.33 | 0.09 | 0 |
| 2.65 | 1.43 | 0.37 | 0.25 | 1.45 | 1.78 | 0.44 | 0.08 | 1.32 | 0.26 | 0.01 |
| 2.75 | 1.66 | 0.39 | 0.29 | 1.24 | 2.74 | 0.72 | 0.19 | 1.21 | 0.44 | 0 |
| 2.85 | 1.78 | 0.41 | 0.34 | 1.11 | 3.31 | 0.99 | 0.48 | 1.01 | 0.67 | 0.09 |
| 2.95 | 1.85 | 0.45 | 0.40 | 0.98 | 3.96 | 1.11 | 0.84 | 0.90 | 0.88 | 0.15 |
| 3.05 | 1.79 | 0.51 | 0.45 | 0.93 | 4.69 | 1.35 | 1.31 | 1.00 | 1.01 | 0.22 |
| 3.15 | 1.68 | 0.58 | 0.56 | 0.88 | 4.53 | 1.45 | 1.71 | 0.94 | 1.20 | 0.46 |
| 3.25 | 1.56 | 0.66 | 0.62 | 0.83 | 4.72 | 1.54 | 1.89 | 1.01 | 1.45 | 0.68 |
| 3.35 | 1.39 | 0.70 | 0.69 | 0.84 | 4.40 | 1.58 | 2.17 | 0.96 | 1.49 | 0.91 |
| 3.45 | 1.27 | 0.76 | 0.71 | 0.82 | 3.90 | 1.47 | 2.24 | 1.07 | 1.70 | 0.98 |
| 3.55 | 1.11 | 0.86 | 0.80 | 0.84 | 3.02 | 1.38 | 2.23 | 1.07 | 1.87 | 1.15 |
| 3.65 | 1.00 | 1.01 | 0.83 | 0.83 | 2.13 | 1.19 | 2.22 | 0.95 | 1.79 | 1.32 |
| 3.75 | 0.92 | 1.04 | 0.92 | 0.84 | 1.70 | 1.01 | 2.10 | 0.92 | 1.84 | 1.45 |
| 3.85 | 0.90 | 1.16 | 0.96 | 0.88 | 1.35 | 0.85 | 1.86 | 0.72 | 1.73 | 1.51 |
| 3.95 | 0.85 | 1.22 | 1.00 | 0.88 | 1.04 | 0.68 | 1.66 | 0.78 | 1.66 | 1.46 |
| 4.05 | 0.84 | 1.26 | 1.04 | 0.93 | 0.85 | 0.68 | 1.45 | 0.75 | 1.52 | 1.36 |
| 4.15 | 0.80 | 1.33 | 1.09 | 0.96 | 0.86 | 0.67 | 1.19 | 0.74 | 1.44 | 1.44 |
| 4.25 | 0.80 | 1.44 | 1.12 | 1.00 | 0.81 | 0.63 | 1.06 | 0.77 | 1.40 | 1.38 |
| 4.35 | 0.81 | 1.46 | 1.17 | 1.04 | 0.82 | 0.69 | 1.00 | 0.81 | 1.16 | 1.27 |
| 4.45 | 0.83 | 1.50 | 1.20 | 1.07 | 0.92 | 0.63 | 0.98 | 0.76 | 1.12 | 1.22 |
| 4.55 | 0.84 | 1.43 | 1.14 | 1.12 | 0.86 | 0.69 | 0.93 | 0.82 | 1.08 | 1.14 |
| 4.65 | 0.89 | 1.37 | 1.11 | 1.15 | 1.00 | 0.70 | 0.86 | 0.88 | 0.98 | 0.98 |
| 4.75 | 0.92 | 1.35 | 1.10 | 1.17 | 1.02 | 0.77 | 0.82 | 0.96 | 0.96 | 0.97 |
| 4.85 | 0.96 | 1.22 | 1.07 | 1.18 | 1.01 | 0.83 | 0.81 | 0.93 | 0.96 | 0.95 |
| 4.95 | 0.99 | 1.14 | 1.04 | 1.18 | 1.11 | 0.82 | 0.84 | 0.97 | 0.86 | 0.90 |
| 5.05 | 1.02 | 1.05 | 1.00 | 1.17 | 1.20 | 0.90 | 0.79 | 0.92 | 0.89 | 0.83 |
| 5.15 | 1.06 | 1.00 | 1.00 | 1.16 | 1.11 | 0.95 | 0.81 | 1.00 | 0.88 | 0.86 |
| 5.25 | 1.09 | 0.97 | 0.95 | 1.10 | 1.30 | 1.02 | 0.87 | 0.97 | 0.89 | 0.81 |
| 5.35 | 1.09 | 0.94 | 0.94 | 1.08 | 1.33 | 1.05 | 0.86 | 0.99 | 0.85 | 0.82 |
| 5.45 | 1.11 | 0.91 | 0.96 | 1.05 | 1.34 | 1.07 | 0.93 | 1.02 | 0.93 | 0.84 |
| 5.55 | 1.11 | 0.93 | 0.92 | 1.03 | 1.44 | 1.05 | 0.94 | 1.07 | 0.88 | 0.89 |
| 5.65 | 1.11 | 0.89 | 0.94 | 0.99 | 1.55 | 1.07 | 1.01 | 1.05 | 0.92 | 0.85 |
| 5.75 | 1.09 | 0.93 | 0.95 | 0.99 | 1.53 | 1.09 | 0.97 | 1.10 | 0.93 | 0.85 |
| 5.85 | 1.09 | 0.94 | 0.94 | 0.97 | 1.41 | 1.13 | 1.07 | 1.06 | 0.90 | 0.92 |
| 5.95 | 1.09 | 0.92 | 0.96 | 0.95 | 1.45 | 1.08 | 1.09 | 1.09 | 0.97 | 0.90 |

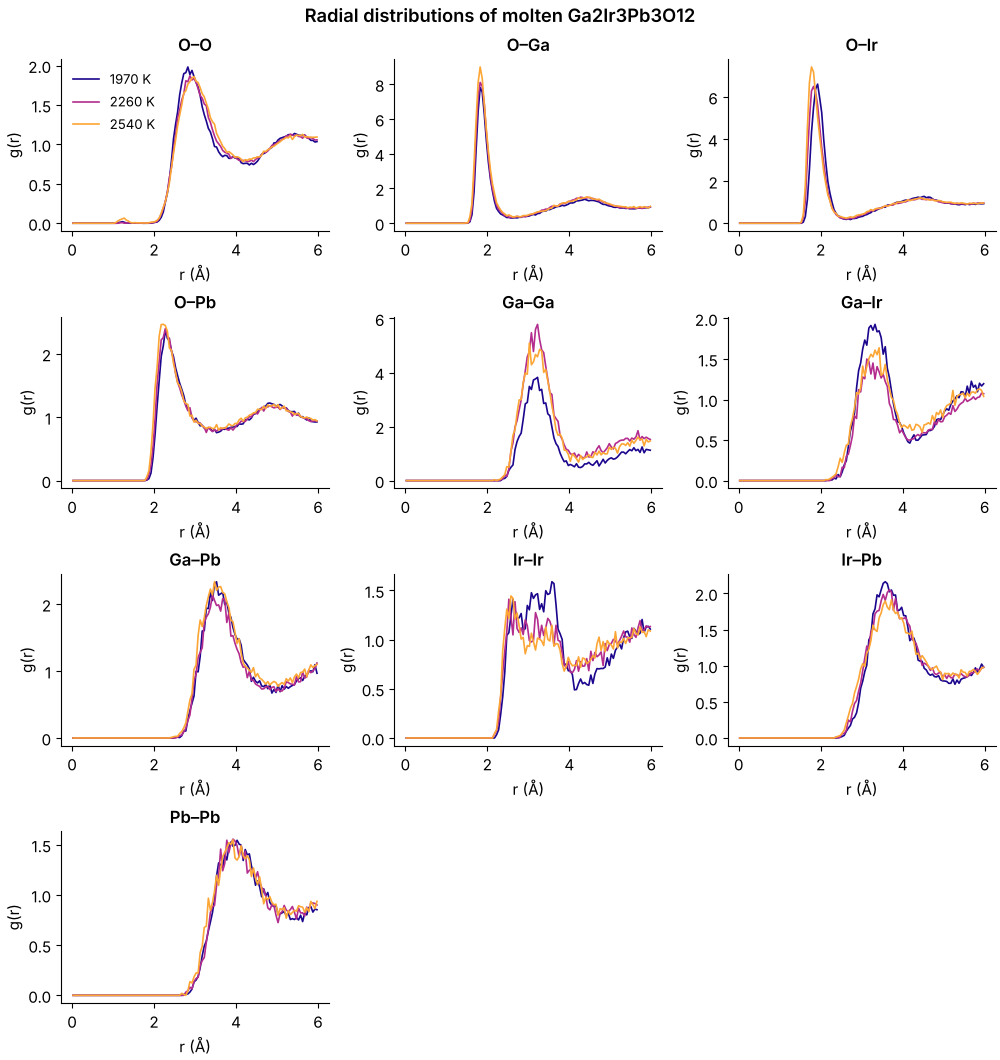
The radial distribution of each pair of elements in molten Ga2Ir3Pb3O12, at 1970, 2260 and 2540 K.

The number of neighbours is the integral of 4πr²ρ g(r) out to the minimum after the first peak, on the finer steps. A peak under 0.8 doesn't count, and a pair is left out unless g(r), smoothed, then falls to under 1 and under 0.6 of the peak within the range gathered.

| T (K) | Pair | Peak (Å) | Height | Minimum (Å) | Of the second round the first | Of the first round the second |
| --- | --- | --- | --- | --- | --- | --- |
| 1970 | O–O | 2.83 | 2.0 | 4.35 | 11.30 | 11.30 |
| 2260 | O–O | 2.88 | 1.9 | 4.35 | 10.09 | 10.09 |
| 2540 | O–O | 2.98 | 1.9 | 4.25 | 8.50 | 8.50 |
| 1970 | O–Ga | 1.83 | 7.8 | 2.65 | 0.73 | 4.35 |
| 2260 | O–Ga | 1.83 | 8.1 | 2.65 | 0.71 | 4.27 |
| 2540 | O–Ga | 1.83 | 9.0 | 2.75 | 0.70 | 4.19 |
| 1970 | O–Ir | 1.93 | 6.6 | 2.65 | 1.11 | 4.43 |
| 2260 | O–Ir | 1.83 | 6.5 | 2.65 | 0.94 | 3.77 |
| 2540 | O–Ir | 1.78 | 7.4 | 2.65 | 0.86 | 3.44 |
| 1970 | O–Pb | 2.27 | 2.4 | 3.55 | 1.62 | 6.50 |
| 2260 | O–Pb | 2.27 | 2.4 | 3.50 | 1.40 | 5.59 |
| 2540 | O–Pb | 2.23 | 2.5 | 3.70 | 1.45 | 5.78 |
| 1970 | Ga–Ga | 3.23 | 3.8 | 4.30 | 2.57 | 2.57 |
| 2260 | Ga–Ga | 3.23 | 5.8 | 4.30 | 3.53 | 3.53 |
| 2540 | Ga–Ga | 3.28 | 4.9 | 4.25 | 2.80 | 2.80 |
| 1970 | Ga–Ir | 3.33 | 1.9 | 4.20 | 2.39 | 1.60 |
| 2260 | Ga–Ir | 3.12 | 1.5 | 4.20 | 1.69 | 1.13 |
| 2540 | Ga–Ir | 3.43 | 1.6 | 4.25 | 1.74 | 1.16 |
| 1970 | Ga–Pb | 3.53 | 2.3 | 5.00 | 4.68 | 3.12 |
| 2260 | Ga–Pb | 3.43 | 2.1 | 5.10 | 4.06 | 2.71 |
| 2540 | Ga–Pb | 3.48 | 2.3 | 5.10 | 3.97 | 2.65 |
| 2260 | Ir–Ir | 2.53 | 1.4 | 4.10 | 1.83 | 1.83 |
| 2540 | Ir–Ir | 2.58 | 1.4 | 3.95 | 1.37 | 1.37 |
| 1970 | Ir–Pb | 3.58 | 2.2 | 5.20 | 5.40 | 5.40 |
| 2260 | Ir–Pb | 3.68 | 2.0 | 5.20 | 4.82 | 4.82 |
| 2540 | Ir–Pb | 3.73 | 1.9 | 5.00 | 3.75 | 3.75 |
| 1970 | Pb–Pb | 4.03 | 1.5 | 5.45 | 5.08 | 5.08 |
| 2260 | Pb–Pb | 3.93 | 1.6 | 5.05 | 3.56 | 3.56 |
| 2540 | Pb–Pb | 3.93 | 1.5 | 5.35 | 3.74 | 3.74 |

The same integral, out to about a covalent bond's length, shows bonds between elements that were given negative nominal charges, which those charges don't allow for. The crystal's are counted for as many atoms. All runs began from one melt, so any beyond the crystal's may have formed while that was made.

| T (K) | Pair | Within (Å) | Bonds in the box |
| --- | --- | --- | --- |
| crystal at rest | O–O | 1.70 | 0.0 |
| 2540 | O–O | 1.70 | 0.9 |

## Diffusion

The mean squared displacement of O, in Å²:

| Time (ps) | 1970 K | 2260 K | 2540 K |
| --- | --- | --- | --- |
| 0.1 | 0.59 | 0.83 | 1.05 |
| 0.2 | 0.98 | 1.54 | 2.08 |
| 0.3 | 1.33 | 2.24 | 3.12 |
| 0.4 | 1.66 | 2.91 | 4.10 |
| 0.7 | 2.48 | 4.73 | 6.91 |
| 1.2 | 3.63 | 7.43 | 11.37 |
| 1.9 | 5.09 | 10.94 | 17.37 |
| 3.1 | 7.40 | 16.65 | 27.52 |
| 5.0 | 10.80 | 25.24 | 43.40 |
| 7.5 | 15.03 | 36.31 | 63.16 |
| 10.0 | 19.27 | 47.56 | 82.40 |
| 12.5 | 23.18 | 59.30 | 101.46 |
| 15.0 | 27.29 | 70.64 | 120.80 |
| 17.5 | 31.02 | 81.91 | 139.57 |
| 20.0 | 35.67 | 93.07 | 157.41 |

The mean squared displacement of Ga, in Å²:

| Time (ps) | 1970 K | 2260 K | 2540 K |
| --- | --- | --- | --- |
| 0.1 | 0.30 | 0.35 | 0.42 |
| 0.2 | 0.51 | 0.65 | 0.85 |
| 0.3 | 0.69 | 0.92 | 1.26 |
| 0.4 | 0.85 | 1.18 | 1.67 |
| 0.7 | 1.28 | 1.94 | 2.92 |
| 1.2 | 1.90 | 3.12 | 5.04 |
| 1.9 | 2.73 | 4.74 | 8.04 |
| 3.1 | 4.10 | 7.42 | 13.37 |
| 5.0 | 6.15 | 11.50 | 21.68 |
| 7.5 | 8.63 | 16.90 | 32.66 |
| 10.0 | 11.33 | 22.67 | 42.58 |
| 12.5 | 13.80 | 29.12 | 53.40 |
| 15.0 | 16.14 | 35.75 | 64.75 |
| 17.5 | 19.04 | 41.54 | 75.02 |
| 20.0 | 21.96 | 47.06 | 85.48 |

The mean squared displacement of Ir, in Å²:

| Time (ps) | 1970 K | 2260 K | 2540 K |
| --- | --- | --- | --- |
| 0.1 | 0.17 | 0.22 | 0.26 |
| 0.2 | 0.42 | 0.63 | 0.79 |
| 0.3 | 0.64 | 1.09 | 1.44 |
| 0.4 | 0.84 | 1.57 | 2.16 |
| 0.7 | 1.34 | 3.00 | 4.47 |
| 1.2 | 2.03 | 5.23 | 8.43 |
| 1.9 | 2.91 | 8.30 | 14.10 |
| 3.1 | 4.31 | 13.53 | 23.76 |
| 5.0 | 6.43 | 21.79 | 38.70 |
| 7.5 | 9.18 | 32.04 | 57.79 |
| 10.0 | 11.95 | 43.04 | 76.37 |
| 12.5 | 14.73 | 54.89 | 94.87 |
| 15.0 | 17.11 | 65.93 | 114.29 |
| 17.5 | 19.37 | 76.54 | 133.37 |
| 20.0 | 22.27 | 88.83 | 152.84 |

The mean squared displacement of Pb, in Å²:

| Time (ps) | 1970 K | 2260 K | 2540 K |
| --- | --- | --- | --- |
| 0.1 | 0.21 | 0.24 | 0.27 |
| 0.2 | 0.62 | 0.75 | 0.86 |
| 0.3 | 1.03 | 1.31 | 1.56 |
| 0.4 | 1.37 | 1.85 | 2.28 |
| 0.7 | 2.10 | 3.32 | 4.46 |
| 1.2 | 3.07 | 5.62 | 8.11 |
| 1.9 | 4.37 | 8.75 | 13.20 |
| 3.1 | 6.39 | 13.90 | 21.61 |
| 5.0 | 9.64 | 21.85 | 34.68 |
| 7.5 | 13.85 | 32.41 | 51.98 |
| 10.0 | 18.01 | 43.17 | 69.22 |
| 12.5 | 21.40 | 55.01 | 87.48 |
| 15.0 | 24.87 | 66.99 | 104.57 |
| 17.5 | 28.37 | 78.24 | 121.64 |
| 20.0 | 33.15 | 89.32 | 137.39 |

D is a sixth of the slope between a tenth and four tenths of the run, with an error from resampling the atoms. The table has it in 10⁻⁵ cm²/s, which is a tenth of an Å²/ps.

| Element | 1970 K | 2260 K | 2540 K |
| --- | --- | --- | --- |
| O | 2.73 ± 0.12 | 7.57 ± 0.40 | 12.70 ± 0.62 |
| Ga | 1.74 ± 0.22 | 4.02 ± 0.52 | 7.10 ± 0.74 |
| Ir | 1.74 ± 0.17 | 7.45 ± 0.90 | 12.65 ± 1.23 |
| Pb | 2.53 ± 0.24 | 7.57 ± 0.79 | 11.50 ± 1.02 |

## Ionic conductivity

If the ions moved independently with their nominal charges, σ would be Σ N q² D / (V kT), which is 16.02 S/cm when q is in e, D in Å²/ps, V in Å³ and kT in eV. At 1970 K that is 16.02 × (216 × 2² × 0.2729 + 36 × 3² × 0.1739 + 54 × 4² × 0.1740 + 54 × 2² × 0.2534)/(6149 × 0.1698) = 7.63 S/cm. Ions that are bound in a complex move together and carry less. So the second value uses the growth of the squared total dipole, Σ q r, between 1 and 3 ps, in the place of 6 t Σ N q² D. Its error is from five blocks.

| T (K) | Independent (S/cm) | Dipole's growth over 6 t V (e²/Å ps) | Together (S/cm) |
| --- | --- | --- | --- |
| 1970 | 7.63 ± 0.30 | 3.52e-2 ± 4.78e-3 | 3.32 ± 0.45 |
| 2260 | 18.69 ± 1.04 | 3.99e-2 ± 6.98e-3 | 3.28 ± 0.57 |
| 2540 | 24.23 ± 1.12 | 7.37e-2 ± 1.54e-2 | 5.40 ± 1.13 |

## Viscosity

The viscosity is V/kT times the integral of a shear stress's correlation with itself. Five independent shear stresses were followed, each in two halves of the run, and the error is the standard error of those ten. The table has the integral in mPa s against its upper limit.

| Limit (ps) | 1970 K | 2260 K | 2540 K |
| --- | --- | --- | --- |
| 0.2 | 2.41 ± 0.13 | 1.56 ± 0.07 | 0.98 ± 0.06 |
| 0.4 | 3.02 ± 0.18 | 1.73 ± 0.13 | 0.99 ± 0.07 |
| 0.6 | 3.52 ± 0.24 | 1.76 ± 0.21 | 0.90 ± 0.08 |
| 0.8 | 3.90 ± 0.32 | 1.76 ± 0.25 | 0.92 ± 0.10 |
| 1.0 | 4.13 ± 0.40 | 1.80 ± 0.29 | 0.92 ± 0.13 |
| 1.2 | 4.40 ± 0.48 | 1.87 ± 0.27 | 0.94 ± 0.11 |
| 1.4 | 4.60 ± 0.54 | 1.99 ± 0.24 | 0.96 ± 0.13 |
| 1.6 | 4.68 ± 0.55 | 2.07 ± 0.28 | 1.00 ± 0.16 |
| 1.8 | 4.78 ± 0.56 | 2.17 ± 0.34 | 1.07 ± 0.16 |
| 2.0 | 4.96 ± 0.63 | 2.22 ± 0.32 | 1.14 ± 0.16 |
| 2.2 | 5.03 ± 0.71 | 2.33 ± 0.30 | 1.14 ± 0.15 |
| 2.4 | 5.21 ± 0.72 | 2.29 ± 0.31 | 1.11 ± 0.15 |
| 2.6 | 5.35 ± 0.73 | 2.17 ± 0.35 | 1.14 ± 0.17 |
| 2.8 | 5.53 ± 0.76 | 2.11 ± 0.37 | 1.08 ± 0.19 |
| 3.0 | 5.78 ± 0.84 | 2.06 ± 0.38 | 1.14 ± 0.21 |
| 3.2 | 5.99 ± 0.93 | 1.94 ± 0.35 | 1.16 ± 0.23 |
| 3.4 | 6.11 ± 1.00 | 1.97 ± 0.33 | 1.27 ± 0.26 |
| 3.6 | 6.17 ± 1.06 | 2.06 ± 0.37 | 1.30 ± 0.25 |
| 3.8 | 6.28 ± 1.12 | 1.99 ± 0.44 | 1.31 ± 0.25 |
| 4.0 | 6.37 ± 1.14 | 1.97 ± 0.47 | 1.28 ± 0.22 |

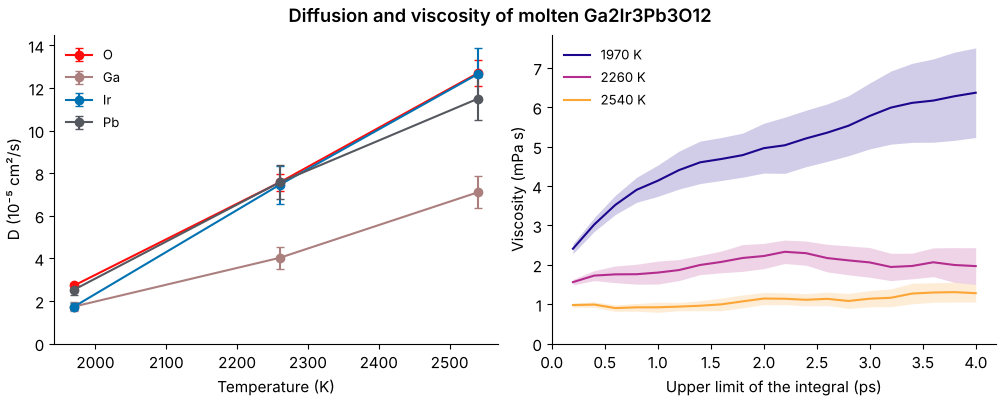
Each element's diffusion coefficient in molten Ga2Ir3Pb3O12 against temperature (left), and the Green–Kubo integral of its shear stress with its standard error (right). Its noise grows with the limit, so a viscosity is read from the first stretch that rises by under 15%, if there is one, and leaves out any later drift.

Noise grows with the limit, so the value taken is the mean over the first stretch, from 0.6, 1, 1.4 or 2 ps to twice that, in which the integral rises by under 15%. Half that stretch's change is added to its error in quadrature. Failing such a stretch the last is used, and gives only a lower limit if the rise is larger than the error. At 1970 K it is over 5.71 ± 1.12 mPa s, from 2 to 4 ps. At 2260 K it is 1.80 ± 0.26 mPa s, from 0.6 to 1.2 ps. At 2540 K it is 0.92 ± 0.11 mPa s, from 0.6 to 1.2 ps.
